# The electronic properties of each polymorph of Th4Sc2Pd2O13

The nominal charges in Th4Sc2Pd2O13 are Th +4, Sc +3, Pd +2 and O -2. A search with the open learned potential PET-OMat (pet-omat-s v1.0.0), an open potential that learned PBE found its low states, of which a few were chosen to stand for the rest. The states were relaxed in DFT (VASP 6.6.1, r²SCAN+rVV10, PAW, a cutoff of 600 eV, no spin-orbit coupling and no U), keeping their symmetry. They were picked by the potential's energies, as the lowest states of the close polymorphs and of some unlike ones, with samples of the orderings, so some low states are left out. The relaxations used a coarser k-mesh than the final energies and bands. Spins started parallel, so other magnetic orders weren't tried here. A structure is given by its space group, its conventional cell in Å and degrees, and one atom of each site, with its Wyckoff position and fractional coordinates. Wave vectors and meshes refer to the primitive cell that was calculated, which isn't always the one printed. An atom's neighbours are those within 1.2 times the distance of its nearest, with each distance scaled by the two atoms' covalent radii, and any within the sum of those radii.

The states, with their space group (at a looser tolerance than in the listed structures), their energy in meV per atom above the lowest in DFT and in the learned potential, their volume in Å³/atom, and their r²SCAN+rVV10 gap in eV:
F3-1 (one ordering of polymorph F3), C2: 0.0, 0.0, 13.33, 2.34 (4.23 in the hybrid)
F1-1 (one ordering of polymorph F1), C2: +1.5, +0.5, 13.37, 2.31 (4.20 in the hybrid)
F2-1 (one ordering of polymorph F2), P-1: +5.8, +3.8, 13.38, 2.21 (4.09 in the hybrid)
S3 (an ordered state), P1: +6.9, +1.0, 13.79, 1.40 (3.26 in the hybrid)
S17 (an ordered state that relaxes into another polymorph), P1: +6.9, +13.7, 13.79, 1.39 (3.25 in the hybrid)
S8 (an ordered state), P1: +19.9, +11.8, 13.80, 1.90 (3.72 in the hybrid)
F1-SQS (a special quasirandom structure of polymorph F1), P1: +20.1, +17.7, 13.38, 2.18 (4.07 in the hybrid)
S12 (an ordered state), P1: +22.1, +12.8, 13.87, 1.70 (3.57 in the hybrid)
S92 (an ordered state), P1: +50.1, +29.6, 14.33, 2.15 (3.97 in the hybrid)
The hybrid's share of exact exchange is 1/ε∞. For S3, F1-SQS, S92, F1-1, F2-1, S17, S12 and S8 it was taken from another low structure's ε∞. Any other ordering takes its framework's.

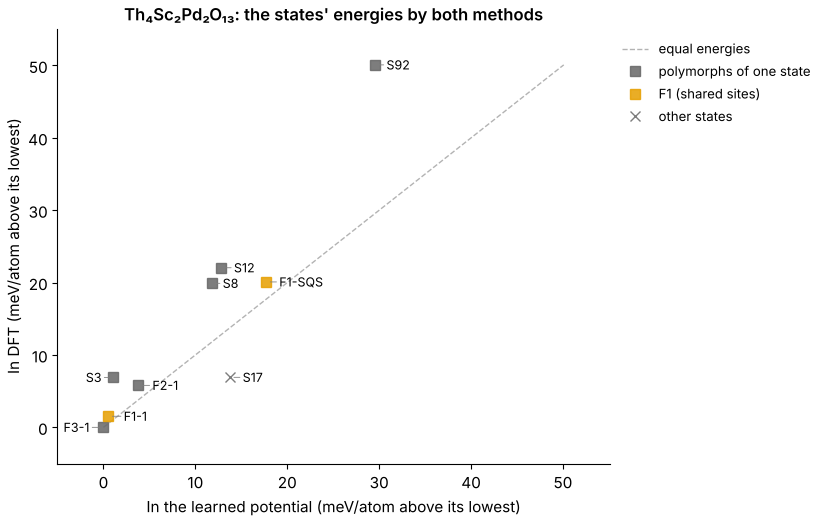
The static energies of the 9 states relaxed in r²SCAN+rVV10 against the learned potential's, by polymorph. Both put F3-1 lowest. After a common shift the two differ by 7.2 meV/atom, as a root mean square.

## Each polymorph's properties

The polymorphs' properties are for static structures, with no thermal expansion and no shift of the gap by vibrations.

Polymorph F3, from its one ordering with a weight in DFT, F3-1:
volume: 13.33 Å³/atom
r²SCAN+rVV10 gap: 2.342 eV
r²SCAN+rVV10 direct gap: 2.386 eV
gap in the hybrid: 4.227 eV
mean inverse hole mass: 0.07 per electron mass
mean inverse electron mass: 0.47 per electron mass
framework's ε∞: 5.29

Polymorph F1, from its one ordering with a weight in DFT, F1-1:
volume: 13.37 Å³/atom
r²SCAN+rVV10 gap: 2.313 eV
r²SCAN+rVV10 direct gap: 2.366 eV
gap in the hybrid: 4.200 eV
mean inverse hole mass: 0.09 per electron mass
mean inverse electron mass: 0.66 per electron mass

Polymorph F2, from its one ordering with a weight in DFT, F2-1:
volume: 13.38 Å³/atom
r²SCAN+rVV10 gap: 2.214 eV
r²SCAN+rVV10 direct gap: 2.238 eV
gap in the hybrid: 4.093 eV
mean inverse hole mass: 0.09 per electron mass
mean inverse electron mass: 0.53 per electron mass

Polymorph S3, which is taken as one ordered structure:
volume: 13.79 Å³/atom
r²SCAN+rVV10 gap: 1.398 eV
r²SCAN+rVV10 direct gap: 1.422 eV
gap in the hybrid: 3.256 eV
mean inverse hole mass: 0.17 per electron mass
mean inverse electron mass: 0.15 per electron mass

Polymorph S8, which is taken as one ordered structure:
volume: 13.80 Å³/atom
r²SCAN+rVV10 gap: 1.904 eV
r²SCAN+rVV10 direct gap: 1.904 eV
gap in the hybrid: 3.723 eV
mean inverse hole mass: 0.21 per electron mass
mean inverse electron mass: 0.21 per electron mass

Polymorph S12, which is taken as one ordered structure:
volume: 13.87 Å³/atom
r²SCAN+rVV10 gap: 1.702 eV
r²SCAN+rVV10 direct gap: 1.702 eV
gap in the hybrid: 3.567 eV
mean inverse hole mass: 0.10 per electron mass
mean inverse electron mass: 0.14 per electron mass

Polymorph S92, which is taken as one ordered structure:
volume: 14.33 Å³/atom
r²SCAN+rVV10 gap: 2.154 eV
r²SCAN+rVV10 direct gap: 2.178 eV
gap in the hybrid: 3.972 eV
mean inverse hole mass: 0.30 per electron mass
mean inverse electron mass: 0.55 per electron mass

The mean density of states of polymorph F3 at 300 K, per eV and atom, every 0.2 eV from -8 eV, with each ordering's valence top or Fermi level at 0:
0.00 0.00 0.00 0.00 0.00 0.00 0.00 0.00 0.00 0.00 0.00 0.01 0.23 0.37 0.57 0.72 0.48 0.62 0.78 0.97 0.89 0.81 0.82 0.81 0.99 0.91 0.92 0.99 0.98 1.01 1.00 0.93 1.00 0.92 0.72 0.54 0.56 0.77 1.03 0.62 0.38 0.03 0.00 0.00 0.00 0.00 0.00 0.00 0.00 0.00 0.00 0.01 0.14 0.31 0.30 0.18 0.02 0.00 0.00 0.04 0.38 0.53 0.61 0.45 0.79 1.11 1.66 1.99

The mean density of states of polymorph F3 at 900 K, per eV and atom, every 0.2 eV from -8 eV, with each ordering's valence top or Fermi level at 0:
0.00 0.00 0.00 0.00 0.00 0.00 0.00 0.00 0.00 0.00 0.00 0.01 0.23 0.37 0.57 0.72 0.48 0.62 0.78 0.97 0.89 0.81 0.82 0.81 0.99 0.91 0.92 0.99 0.98 1.01 1.00 0.93 1.00 0.92 0.72 0.54 0.56 0.77 1.03 0.62 0.38 0.03 0.00 0.00 0.00 0.00 0.00 0.00 0.00 0.00 0.00 0.01 0.14 0.31 0.30 0.18 0.02 0.00 0.00 0.04 0.38 0.53 0.61 0.45 0.79 1.11 1.66 1.99

The mean density of states of polymorph F1 at 300 K, per eV and atom, every 0.2 eV from -8 eV, with each ordering's valence top or Fermi level at 0:
0.00 0.00 0.00 0.00 0.00 0.00 0.00 0.00 0.00 0.00 0.00 0.10 0.36 0.26 0.64 0.56 0.47 0.53 0.75 0.92 1.04 0.89 0.88 0.82 0.94 0.92 0.87 1.01 0.95 0.99 1.02 1.05 1.07 0.92 0.65 0.41 0.59 0.56 0.88 0.91 0.39 0.02 0.00 0.00 0.00 0.00 0.00 0.00 0.00 0.00 0.00 0.01 0.14 0.29 0.15 0.27 0.09 0.01 0.00 0.12 0.41 0.54 0.62 0.55 0.83 1.07 1.18 1.71 1.97

The mean density of states of polymorph F1 at 900 K, per eV and atom, every 0.2 eV from -8 eV, with each ordering's valence top or Fermi level at 0:
0.00 0.00 0.00 0.00 0.00 0.00 0.00 0.00 0.00 0.00 0.00 0.10 0.36 0.26 0.64 0.56 0.47 0.53 0.75 0.92 1.04 0.89 0.88 0.82 0.94 0.92 0.87 1.01 0.95 0.99 1.02 1.05 1.07 0.92 0.65 0.41 0.59 0.56 0.88 0.91 0.39 0.02 0.00 0.00 0.00 0.00 0.00 0.00 0.00 0.00 0.00 0.01 0.14 0.29 0.15 0.27 0.09 0.01 0.00 0.12 0.41 0.54 0.62 0.55 0.83 1.07 1.18 1.71 1.97

The mean density of states of polymorph F2 at 300 K, per eV and atom, every 0.2 eV from -8 eV, with each ordering's valence top or Fermi level at 0:
0.00 0.00 0.00 0.00 0.00 0.00 0.00 0.00 0.00 0.00 0.11 0.13 0.07 0.36 0.67 0.61 0.47 0.60 0.74 0.90 0.95 0.87 0.91 0.87 0.89 0.94 0.93 0.91 0.98 1.06 1.02 1.02 1.02 0.89 0.65 0.57 0.45 0.61 1.01 0.83 0.31 0.01 0.00 0.00 0.00 0.00 0.00 0.00 0.00 0.00 0.00 0.06 0.17 0.17 0.28 0.20 0.06 0.00 0.00 0.11 0.40 0.55 0.58 0.63 0.66 1.08 1.50 1.74

The mean density of states of polymorph F2 at 900 K, per eV and atom, every 0.2 eV from -8 eV, with each ordering's valence top or Fermi level at 0:
0.00 0.00 0.00 0.00 0.00 0.00 0.00 0.00 0.00 0.00 0.11 0.13 0.07 0.36 0.67 0.61 0.47 0.60 0.74 0.90 0.95 0.87 0.91 0.87 0.89 0.94 0.93 0.91 0.98 1.06 1.02 1.02 1.02 0.89 0.65 0.57 0.45 0.61 1.01 0.83 0.31 0.01 0.00 0.00 0.00 0.00 0.00 0.00 0.00 0.00 0.00 0.06 0.17 0.17 0.28 0.20 0.06 0.00 0.00 0.11 0.40 0.55 0.58 0.63 0.66 1.08 1.50 1.74

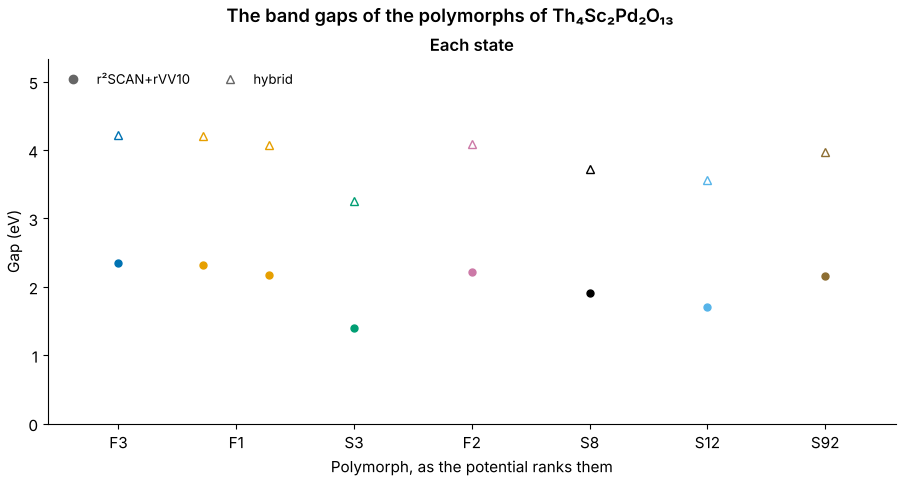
The gaps of each polymorph's states that have DFT, with the hybrid's as triangles; in r²SCAN+rVV10 F3 has 2.34 eV.

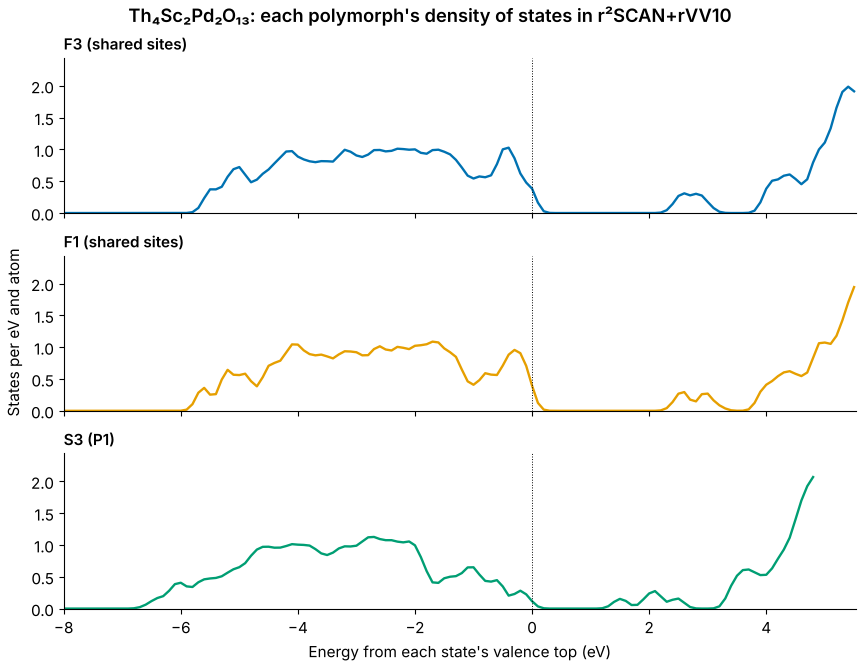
The density of states of F3, F1 and S3, the lowest 3 polymorphs in the potential at 300 K that have DFT. Each state's valence top is put at 0, and each is smeared by 0.1 eV.
